# The statistical mechanics of Sr6Ti3Ge2RuO18

The nominal charges in Sr6Ti3Ge2RuO18 are Sr +2, Ti +4, Ge +4, Ru +4 and O -2. This works out the orderings within each of its polymorphs, which polymorph is lowest at each temperature, and whether it would split into other compounds. These energies come from a learned interatomic potential, not from DFT, and are for static structures at zero pressure. Heights are in meV per atom above the lowest state that the search found. A structure is given by its space group, its conventional cell in Å and degrees, and one atom of each site, with its Wyckoff position and fractional coordinates. Wave vectors and meshes refer to the primitive cell that was calculated, which isn't always the one printed. An atom's neighbours are those within 1.2 times the distance of its nearest, with each distance scaled by the two atoms' covalent radii, and any within the sum of those radii.

## Exchanges

The energy in eV to exchange two atoms and relax, from the cheapest to the dearest exchange tried:
In S1, in a cell of 30 atoms: Ti with Ge, 0.30 to 0.68; Ti with Sr, 1.68 to 5.74; Ti with Ru, 0.33 to 0.66; Ge with Sr, 5.38 to 5.89; Ge with Ru, 0.00; Sr with Ru, 4.61 to 6.20.
In S141, in a cell of 60 atoms: Ti with Ge, -0.28 to 0.52; Ti with Sr, 3.73 to 6.48; Ti with Ru, 0.06 to 0.53; Ge with Sr, 7.06 to 7.97; Ge with Ru, 0.37 to 0.57; Sr with Ru, 4.78 to 7.29.
In S170, in a cell of 60 atoms: Ti with Ge, -0.41 to 0.60; Ti with Sr, 3.86 to 7.78; Ti with Ru, 0.16 to 0.85; Ge with Sr, 2.73 to 8.06; Ge with Ru, 0.58 to 0.63; Sr with Ru, 4.86 to 7.26.
In S273, in a cell of 60 atoms: Ti with Ge, 0.09 to 0.47; Ti with Sr, 5.39 to 7.06; Ti with Ru, 0.19 to 0.47; Ge with Sr, 7.13 to 7.32; Ge with Ru, 0.03 to 0.07; Sr with Ru, 5.98 to 7.58.
In S370, in a cell of 60 atoms: Ti with Ge, -0.52 to 0.42; Ti with Sr, 4.39 to 6.16; Ti with Ru, 0.00 to 0.49; Ge with Sr, 6.83 to 7.07; Ge with Ru, -0.08 to 0.04; Sr with Ru, 4.64 to 6.87.
In S395, in a cell of 60 atoms: Ti with Ge, -0.40 to 0.17; Ti with Sr, 3.53 to 8.64; Ti with Ru, -0.10 to 0.78; Ge with Sr, 3.72 to 8.05; Ge with Ru, 0.44 to 0.62; Sr with Ru, 4.28 to 7.25.
In S400, in a cell of 60 atoms: Ti with Ge, -0.56 to 0.46; Ti with Sr, 3.81 to 8.12; Ti with Ru, 0.05 to 0.70; Ge with Sr, 2.96 to 7.80; Ge with Ru, 0.40 to 0.57; Sr with Ru, 5.63 to 7.23.
In S401, in a cell of 60 atoms: Ti with Ge, -0.46 to 0.45; Ti with Sr, 3.91 to 8.11; Ti with Ru, 0.06 to 0.69; Ge with Sr, 5.01 to 7.94; Ge with Ru, 0.40 to 0.59; Sr with Ru, 5.22 to 7.18.
In S421, in a cell of 60 atoms: Ti with Ge, -0.39 to 0.77; Ti with Sr, 3.77 to 7.59; Ti with Ru, 0.10 to 0.63; Ge with Sr, 4.81 to 8.07; Ge with Ru, 0.46 to 0.59; Sr with Ru, 4.33 to 7.18.
In S425, in a cell of 60 atoms: Ti with Ge, -0.31 to 0.44; Ti with Sr, 2.99 to 7.69; Ti with Ru, 0.07 to 0.64; Ge with Sr, 3.38 to 7.97; Ge with Ru, 0.39 to 0.61; Sr with Ru, 5.24 to 7.27.
In S431, in a cell of 60 atoms: Ti with Ge, -0.44 to 0.48; Ti with Sr, 3.91 to 8.00; Ti with Ru, -0.05 to 0.63; Ge with Sr, 5.22 to 7.80; Ge with Ru, 0.05 to 0.12; Sr with Ru, 4.94 to 8.09.
In S467, in a cell of 60 atoms: Ti with Ge, -0.32 to 0.44; Ti with Sr, 4.01 to 8.42; Ti with Ru, 0.10 to 0.38; Ge with Sr, 4.47 to 7.79; Ge with Ru, 0.38 to 0.52; Sr with Ru, 4.03 to 6.90.

## Framework F1

Framework F1 was taken from state S1. In its cell of 60 atoms, Ti, Ge and Ru share sites, which gives 13860 arrangements. With the shared sites taken as alike it has space group Pm-3m, and 48 symmetry operations map the cell on itself. Symmetry leaves 340 distinct ones, and all were relaxed.

At 300 K, kT = 0.02585 eV. For F1, the 10 largest terms g exp(−ΔE/kT), with ΔE in eV for the cell of 60 atoms above its lowest ordering, and g the number of arrangements that an ordering stands for:
12 × exp(−0.0000/0.02585) = 12
12 × exp(−0.0193/0.02585) = 5.684
6 × exp(−0.0363/0.02585) = 1.473
48 × exp(−0.4308/0.02585) = 2.78e-06
48 × exp(−0.4375/0.02585) = 2.149e-06
48 × exp(−0.4396/0.02585) = 1.977e-06
48 × exp(−0.4426/0.02585) = 1.76e-06
48 × exp(−0.4467/0.02585) = 1.503e-06
24 × exp(−0.4342/0.02585) = 1.218e-06
48 × exp(−0.4655/0.02585) = 7.253e-07
The other 330 orderings add 3.359e-06.
Z = 19.16, so F = −kT ln Z = -0.0763 eV for the cell, or -1.27 meV/atom. The mean ΔE is 0.0085 eV, so S = ln Z + ⟨ΔE⟩/kT = 2.953 + 0.330 = 3.282 k for the cell, against ln 13860 = 9.537 k for a random arrangement.

At 900 K, kT = 0.07756 eV. For F1, the 10 largest terms g exp(−ΔE/kT), with ΔE in eV for the cell of 60 atoms above its lowest ordering, and g the number of arrangements that an ordering stands for:
12 × exp(−0.0000/0.07756) = 12
12 × exp(−0.0193/0.07756) = 9.354
6 × exp(−0.0363/0.07756) = 3.757
48 × exp(−0.4308/0.07756) = 0.1857
48 × exp(−0.4375/0.07756) = 0.1704
48 × exp(−0.4396/0.07756) = 0.1658
48 × exp(−0.4426/0.07756) = 0.1595
48 × exp(−0.4467/0.07756) = 0.1513
48 × exp(−0.4655/0.07756) = 0.1187
48 × exp(−0.4715/0.07756) = 0.1099
The other 330 orderings add 1.547.
Z = 27.72, so F = −kT ln Z = -0.2577 eV for the cell, or -4.29 meV/atom. The mean ΔE is 0.0608 eV, so S = ln Z + ⟨ΔE⟩/kT = 3.322 + 0.784 = 4.106 k for the cell, against ln 13860 = 9.537 k for a random arrangement.

The lowest ordering of F1:
P1; a 9.440, b 9.441, c 9.453, α 99.6, β 99.6, γ 119.9
Sr 0.127 0.125 0.376
Sr 0.543 0.209 0.626
Sr 0.957 0.289 0.873
Sr 0.874 0.874 0.626
Sr 0.293 0.959 0.877
Sr 0.706 0.041 0.124
Sr 0.623 0.622 0.873
Sr 0.041 0.707 0.124
Sr 0.460 0.793 0.376
Sr 0.375 0.371 0.124
Sr 0.789 0.454 0.375
Sr 0.209 0.540 0.626
Ti 0.000 0.995 0.997
Ti 0.833 0.166 0.502
Ti 0.172 0.838 0.506
Ti 0.500 0.498 0.502
Ti 0.329 0.665 0.997
Ti 0.665 0.330 0.998
Ge 0.416 0.081 0.250
Ge 0.584 0.916 0.751
Ge 0.916 0.581 0.748
Ge 0.250 0.250 0.751
Ru 0.750 0.749 0.250
Ru 0.083 0.416 0.250
O 0.047 0.211 0.125
O 0.876 0.878 0.121
O 0.209 0.037 0.128
O 0.454 0.284 0.374
O 0.294 0.957 0.374
O 0.621 0.125 0.374
O 0.878 0.379 0.628
O 0.703 0.040 0.628
O 0.043 0.205 0.631
O 0.791 0.961 0.379
O 0.627 0.620 0.380
O 0.961 0.794 0.373
O 0.210 0.044 0.627
O 0.037 0.705 0.624
O 0.376 0.871 0.627
O 0.620 0.117 0.872
O 0.464 0.793 0.874
O 0.792 0.961 0.873
O 0.545 0.712 0.630
O 0.371 0.371 0.629
O 0.711 0.538 0.628
O 0.957 0.787 0.870
O 0.796 0.458 0.872
O 0.124 0.628 0.870
O 0.377 0.878 0.127
O 0.209 0.545 0.121
O 0.542 0.707 0.126
O 0.291 0.455 0.874
O 0.131 0.126 0.874
O 0.455 0.290 0.871
O 0.707 0.536 0.121
O 0.534 0.203 0.126
O 0.867 0.368 0.122
O 0.123 0.623 0.374
O 0.958 0.289 0.380
O 0.298 0.462 0.379
Sr has 12 O at 2.68–2.79 Å; Ti has 6 O at 1.89–1.98 Å; Ge has 6 O at 1.88–1.91 Å; Ru has 6 O at 1.92–1.98 Å.
Volume 11.46 Å³/atom. Energy +0.6 meV/atom.

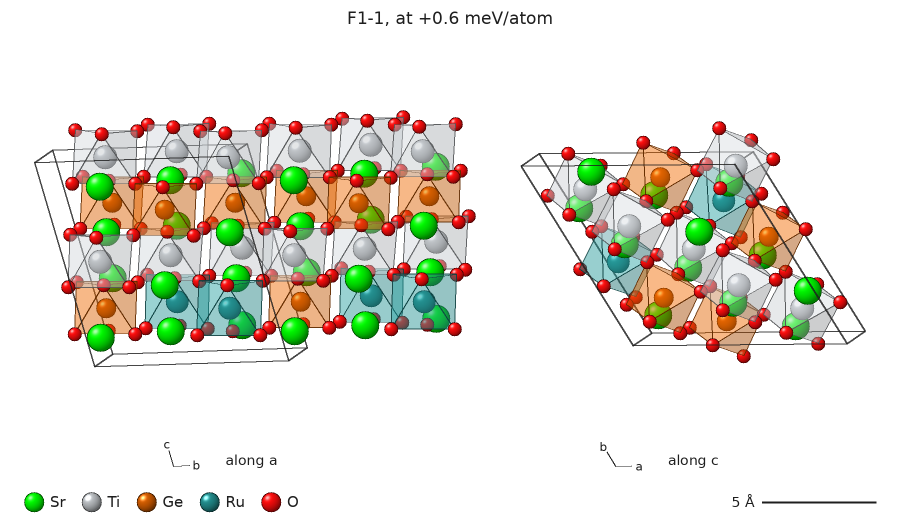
F1-1, at +0.6 meV/atom, seen along a (left) and along c (right), with its conventional cell outlined. Polyhedra are drawn round Ti, Ge and Ru, and the bonds of Sr are left out.

The special quasirandom structure of F1, relaxed:
P1; a 9.438, b 9.443, c 9.448, α 60.1, β 70.6, γ 80.3
Sr 0.376 0.000 0.876
Sr 0.624 0.668 0.796
Sr 0.877 0.330 0.706
Sr 0.624 0.998 0.125
Sr 0.872 0.666 0.045
Sr 0.125 0.332 0.959
Sr 0.874 0.000 0.378
Sr 0.125 0.662 0.295
Sr 0.373 0.332 0.213
Sr 0.123 0.001 0.626
Sr 0.374 0.664 0.542
Sr 0.624 0.331 0.460
Ti 0.998 0.002 0.999
Ti 0.248 0.665 0.923
Ti 0.250 0.999 0.251
Ti 0.749 0.333 0.088
Ti 0.498 0.998 0.505
Ti 0.000 0.664 0.670
Ge 0.498 0.666 0.167
Ge 0.000 0.330 0.336
Ge 0.751 0.997 0.751
Ge 0.248 0.332 0.582
Ru 0.501 0.332 0.833
Ru 0.749 0.665 0.418
O 0.124 0.166 0.782
O 0.126 0.007 0.119
O 0.124 0.827 0.966
O 0.376 0.836 0.718
O 0.376 0.657 0.052
O 0.376 0.502 0.870
O 0.624 0.493 0.619
O 0.627 0.341 0.956
O 0.627 0.155 0.802
O 0.375 0.166 0.051
O 0.374 0.991 0.384
O 0.378 0.831 0.203
O 0.624 0.827 0.955
O 0.622 0.677 0.282
O 0.622 0.501 0.135
O 0.877 0.505 0.881
O 0.877 0.325 0.217
O 0.875 0.173 0.034
O 0.625 0.165 0.292
O 0.629 0.007 0.626
O 0.623 0.831 0.468
O 0.876 0.841 0.208
O 0.874 0.659 0.547
O 0.882 0.500 0.364
O 0.124 0.489 0.127
O 0.126 0.339 0.453
O 0.121 0.163 0.302
O 0.876 0.170 0.546
O 0.871 0.992 0.876
O 0.874 0.839 0.702
O 0.126 0.829 0.455
O 0.128 0.671 0.787
O 0.125 0.492 0.630
O 0.374 0.502 0.382
O 0.366 0.321 0.715
O 0.372 0.173 0.538
Sr has 12 O at 2.60–2.88 Å; Ti has 6 O at 1.89–1.98 Å; Ge has 6 O at 1.86–1.95 Å; Ru has 6 O at 1.92–1.99 Å.
Volume 11.47 Å³/atom. Energy +14.4 meV/atom.

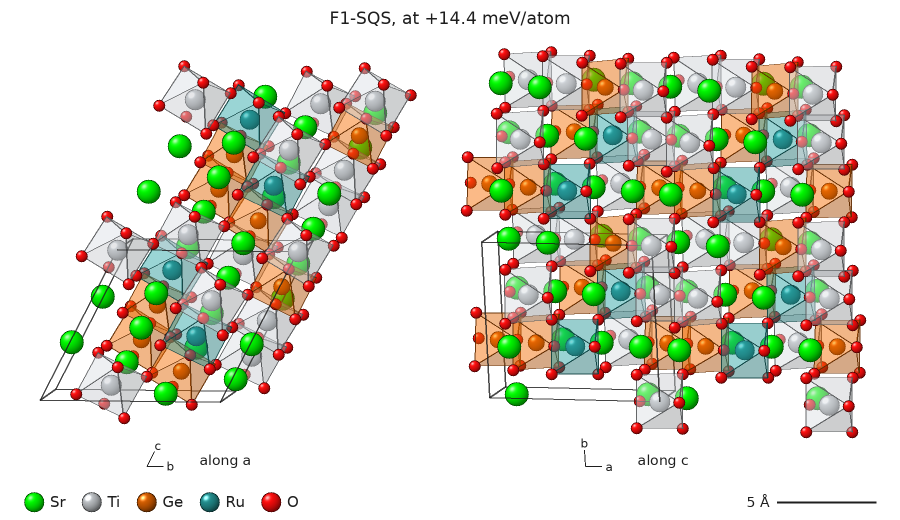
F1-SQS, at +14.4 meV/atom, seen along a (left) and along c (right), with its conventional cell outlined. Polyhedra are drawn round Ti, Ge and Ru, and the bonds of Sr are left out.

## Competing phases

223 phases of these elements were relaxed in the same potential. They are known or predicted structures, some with an element swapped. The lowest mixture of them with the composition Sr6Ti3Ge2RuO18, by shares of the atoms, with formation energies in eV per atom:
0.3333 of SrGeO3 (P-1), -2.6393
0.3333 of SrTiO3 (R3c), -3.4367
0.3333 of Sr2TiRuO6 (I4/m), -2.7096
The mixture's formation energy is -2.9285 and that of the lowest state of Sr6Ti3Ge2RuO18 is -2.9189 eV per atom, so the crystal lies 9.6 meV/atom above the mixture at 0 K, without zero-point energy. At 0 K in this potential, Sr6Ti3Ge2RuO18 is unstable against decomposition into SrGeO3, SrTiO3 and Sr2TiRuO6. A competing phase that the list lacks would raise that height.

Other phases, with the space group that each started in, its formation energy in eV per atom and its height in meV per atom above that mixture's plane, which isn't unique, as the mixture has fewer phases than elements:
Sr2GeO4 (Pna21) -2.851, 0
Ru (P63/mmc) 0.000, 0
SrTiO3 (Pm-3m) -3.436, 0
SrTiO3 (P4mm) -3.436, 0
Sr2GeO4 (P21/c) -2.851, +1
Sr2GeO4 (Pnma) -2.851, +1
Sr3Ti2RuO9 (P-3m1) -2.951, +1
SrGeO3 (C2/c) -2.634, +5
RuO2 (P42/mnm) -1.041, +9
Sr2TiRuO6 (P4/mmm) -2.700, +10
SrRuO3 (Pnma) -1.959, +24
Sr4Ti3O10 (I4/mmm) -3.405, +25
SrRuO3 (I4/mcm) -1.956, +26
SrRuO3 (Imma) -1.956, +26
Sr3Ti2O7 (I4/mmm) -3.391, +36
Sr3TiRuO7 (I4mm) -2.783, +38
SrGeO3 (P212121) -2.600, +39
Sr4Ru3O10 (Cmce) -2.107, +40
Sr3Ru2O7 (Ccce) -2.168, +48
SrGeO3 (C2/c) -2.591, +49
Sr3Ru2O7 (Cmc21) -2.167, +49
SrRuO3 (Pm-3m) -1.933, +49
SrTiGeO5 (P21/c) -2.899, +53
Sr3Ru2O7 (I4/mmm) -2.162, +54
RuO2 (Pa-3) -0.994, +55
Sr6TiRu2O12 (C2/m) -2.668, +60
Sr2RuO4 (I4/mmm) -2.317, +66
Sr2RuO4 (Cmce) -2.317, +66
Sr10TiRu4O20 (I4/mmm) -2.524, +66
Sr2TiO4 (I4/mmm) -3.353, +68
SrGe2O5 (P-1) -2.380, +74
SrGe2O5 (C2/c) -2.379, +75
Sr3Ge2O7 (I4/mmm) -2.688, +75
Sr2Ru3O8 (C2/m) -1.691, +76
Sr3GeO5 (P4/ncc) -2.888, +81
Sr10Ti10O29 (Pmmm) -3.387, +87
Sr16Ti12O39 (P1) -3.369, +88
Sr7Ru6O21 (R-3) -1.951, +89
Sr4Ru2O9 (P321) -2.238, +91
Sr2Ge3O8 (C2/m) -2.429, +96
Sr3GeO5 (I4cm) -2.871, +98
Sr3GeO5 (I4/mcm) -2.871, +98
SrTi2O5 (C2) -3.346, +104
Sr5Ru4O15 (P-3c1) -1.957, +108
Ru (Fm-3m) 0.111, +110
Sr2Ti3O8 (C2/m) -3.334, +111
SrGe4O9 (P321) -2.209, +112
SrTi2O5 (Pmmn) -3.338, +112
Sr2Ru7O18 (P-1) -1.319, +115
Sr2TiO4 (P21/c) -3.300, +121
Sr12Ti8O27 (P-1) -3.339, +128
Sr16Ti8O31 (P-1) -3.300, +155
Sr4Ru3O12 (Pmc21) -1.931, +156
Sr4RuO6 (R-3c) -2.584, +162
SrRu2O6 (P-31m) -1.456, +170
GeO2 (Pnnm) -1.967, +177
GeO2 (P42/mnm) -1.967, +177
GeO2 (Pbcn) -1.948, +196
SrTi4O9 (Pmmn) -3.261, +199
Sr7Ru4O19 (C2/m) -2.006, +202
Sr3RuO6 (P1) -2.297, +205
Sr3TiO5 (I4/mcm) -3.207, +206
Sr2Ru2O7 (Fd-3m) -1.738, +207
Sr2Ti7O16 (R-3) -3.245, +214
GeO2 (P3121) -1.906, +239
Sr3RuO6 (P21/c) -2.262, +239
Sr4Ti4O11 (P4/mmm) -3.288, +247
TiO2 (Pbcn) -3.226, +247
TiO2 (Pbca) -3.225, +248
TiO2 (I41/amd) -3.224, +250
Sr11Ru4O24 (I41/a) -2.182, +251
TiO2 (C2/m) -3.219, +255
Sr2Ru3O10 (C2/m) -1.486, +255
Sr2Ti6O13 (C2/m) -3.287, +260
TiGe2O6 (C2/c) -2.328, +260
TiGe2O6 (P21/c) -2.327, +260
Ti3GeO8 (C222) -2.869, +272
SrRuO4 (I41/a) -1.642, +272
TiGeO4 (I-4m2) -2.521, +288
SrRuO4 (I41/amd) -1.612, +302
Ru2O5 (C2/c) -0.819, +305
SrO (Fm-3m) -3.050, +332
Ti9O17 (P-1) -3.200, +346
Ti8O15 (P-1) -3.197, +359
SrO (Cmcm) -3.009, +373
Ti7O13 (P-1) -3.194, +375
Ti6O11 (P-1) -3.187, +398
Sr5Ti5O13 (P-1) -3.187, +412
Ti6O11 (C2/m) -3.170, +415
Ti5O9 (P-1) -3.178, +431
SrTi11O20 (P-1) -3.204, +442
Ti3GeO7 (P21/m) -2.830, +454
Sr3Ti2O6 (I4/mmm) -3.141, +455
Ti4O7 (P-1) -3.162, +484
Sr2Ti2O5 (P4/mmm) -3.151, +493
Sr2Ti2O5 (Imma) -3.138, +506
Sr2Ti2O5 (Cmmm) -3.127, +516
SrRu2O8 (C2/c) -1.075, +542
Ti4O7 (P-1) -3.086, +560
Ti3O5 (C2/m) -3.138, +572
Ti3O5 (C2/c) -3.135, +576
Ti13O22 (Cmce) -3.114, +576
Ti3O5 (C2/m) -3.123, +588
Ti3O5 (Cmcm) -3.114, +597
SrO2 (C2/c) -2.176, +604
Sr2Ti13O22 (C2221) -3.165, +606
SrO2 (I4/mmm) -2.169, +610
SrO2 (C2/c) -2.169, +610
SrO2 (Pnma) -2.159, +620
Ti11O18 (P1) -3.108, +627
Ti8O13 (R-3) -3.089, +655
Ti5O8 (P1) -3.105, +660
Ti19O30 (P1) -3.100, +683
Ti2O3 (Pnma) -3.106, +747
Ti2O3 (R-3c) -3.094, +759
Ti2O3 (Immm) -3.080, +773
RuO4 (P-43n) -0.474, +785
RuO4 (C2/c) -0.474, +786
Ti2O3 (P21/m) -3.035, +818
Ti3O4 (I4/mmm) -2.955, +1061
Ti10O13 (C2/m) -2.934, +1117
Ge3Ru4 (Pnma) -0.218, +1190
Ti4O5 (I4/m) -2.890, +1216
GeRu (P213) -0.334, +1308
GeRu (Pm-3m) -0.298, +1344
Ti6O7 (C2/m) -2.832, +1372
O2 (C2/m) 0.000, +1574
O2 (P41212) 0.000, +1574
O2 (C2/m) 0.000, +1574
Ge3Ru2 (Pbcn) -0.390, +1580
Ge3Ru2 (P-4c2) -0.387, +1584
TiO (P-62m) -2.731, +1691
TiO (C2/m) -2.688, +1734
TiO (P-6m2) -2.659, +1763
SrGe2Ru2 (I4/mmm) -0.506, +1846
SrGe2Ru2 (Fddd) -0.491, +1860
TiGeRu2 (Fm-3m) -0.749, +1890
Ge2Ru (C2/m) -0.295, +1895
Sr3Ge4Ru4 (I-43m) -0.453, +2157
SrGeRu (P4/nmm) -0.476, +2348
Sr3GeO (Pnma) -1.593, +2492
Sr3GeO (Imma) -1.591, +2494
Sr3GeO (Pm-3m) -1.578, +2507
SrGe3Ru (I4mm) -0.407, +2601
Ti3O2 (R-3c) -2.191, +2801
TiGeRu (Ima2) -0.702, +2816
TiRu (Pm-3m) -0.778, +2858
TiGeRu (P-62m) -0.659, +2860
Ge (Fd-3m) 0.000, +3284
Ge (P63/mmc) 0.008, +3292
Ge (P63/mmc) 0.018, +3302
SrGe2 (P-3m1) -0.534, +3385
SrGe2 (R-3m) -0.525, +3394
SrGe2 (Pnma) -0.512, +3407
Ti2O (P-3m1) -1.935, +3437
Ti2O (Pnnm) -1.930, +3442
Ti2O (Pbcn) -1.925, +3448
Sr3Ge5 (P-62m) -0.546, +3452
Sr3Ge5 (Cmcm) -0.543, +3455
Ti2O (P312) -1.894, +3478
Sr3Ge4 (P63/m) -0.604, +3497
Sr3Ge4 (P42/mnm) -0.597, +3504
Sr3Ge4 (P42/mnm) -0.586, +3514
Sr2Ge3 (Cmcm) -0.529, +3518
SrGe (Cmcm) -0.678, +3559
SrGe (Pnma) -0.665, +3572
Sr7Ge6 (Pnma) -0.647, +3663
Sr5Ge4 (Pnma) -0.615, +3728
Ti3Ru2 (P4/mmm) -0.611, +3752
Ti3GeO (Cmcm) -1.486, +3849
Sr5Ge3 (I4/mcm) -0.618, +3857
Sr5Ge3 (P4/ncc) -0.618, +3857
Sr2Ge (Pnma) -0.600, +3954
Ti5Ru3 (P4/mmm) -0.579, +3966
Sr2Ge (Fm-3m) -0.584, +3970
Ti5O2 (C2/c) -1.660, +3984
Ti5Ge3O (P63/mcm) -1.206, +4103
Sr5Ge2 (C2/c) -0.469, +4176
TiGe2 (Fddd) -0.407, +4206
TiGe2 (Cmcm) -0.392, +4221
Ti2Ru (Cmcm) -0.515, +4333
Ti2Ru (I4/mmm) -0.504, +4344
Ti3O (P-31c) -1.492, +4355
Ti3O (P312) -1.488, +4359
Ti3O (R32) -1.476, +4371
Ti3O (R-3c) -1.473, +4374
TiGe (Pnma) -0.576, +4702
Ti6Ge5 (Ibam) -0.665, +4794
Ti5Ge4 (Pnma) -0.685, +4814
Ti5Ge4 (P41212) -0.682, +4817
Ti4O (R-3) -1.191, +4941
Ti10Ge7 (P-31m) -0.682, +4948
Ti3Ge2 (P4/mbm) -0.649, +5027
Ti3Ru (Immm) -0.380, +5074
Ti5Ge3 (P63/mcm) -0.702, +5074
Sr (Fm-3m) 0.000, +5189
Sr (P63/mmc) 0.002, +5191
Sr (P63/mmc) 0.004, +5194
Ti3Ru (Fm-3m) -0.253, +5200
Sr (Im-3m) 0.014, +5204
Ti2Ge (P-62m) -0.623, +5319
Ti5O (C2/c) -0.995, +5326
Ti2Ge (I4/mcm) -0.563, +5380
Ti2Ge (P63/mmc) -0.546, +5396
Ti4Ru (R-3m) -0.302, +5515
Ti6O (P-31c) -0.873, +5585
Ti6O (P-31m) -0.865, +5592
Ti3Ge (I-4) -0.452, +5823
Ti3Ge (P42/n) -0.448, +5827
Ti5Ru (P4/mmm) -0.207, +5853
Ti3Ge (Cmcm) -0.410, +5865
Ti (P63/mmc) 0.000, +7271
Ti (P6/mmm) 0.010, +7281
Ti (Fm-3m) 0.069, +7340

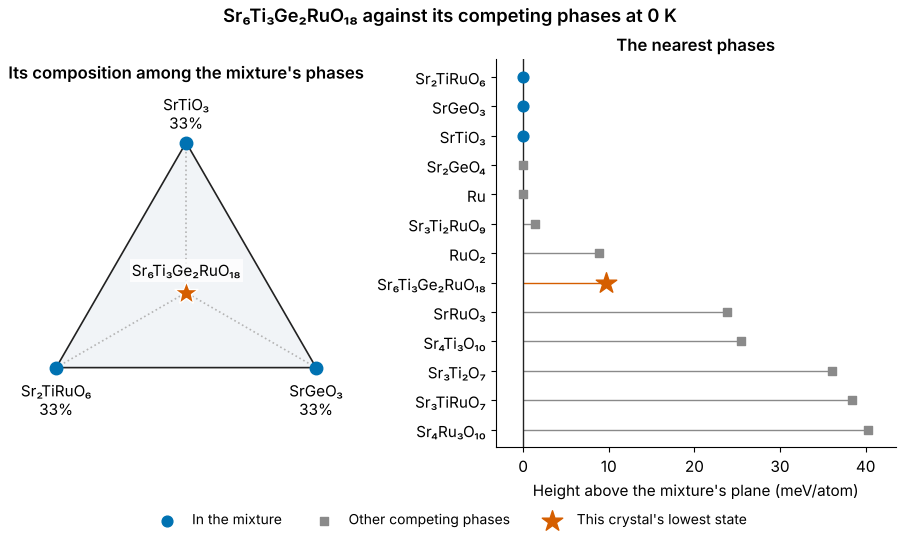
At 0 K the lowest state of Sr6Ti3Ge2RuO18 lies 9.6 meV/atom above the lowest mixture of the competing phases that were tried, which by shares of the atoms is 33% Sr2TiRuO6, 33% SrGeO3 and 33% SrTiO3. On the right, the lowest form of each nearby phase is set against a plane through the mixture's energies. With fewer phases than elements that plane isn't unique, so the other phases' heights depend on its choice.

## The polymorphs against temperature

A polymorph is one ordered structure, or one framework with all its orderings, and states of nearly the same structure count as one. Its free energy is its static energy, with the free energy of its own orderings if it has any, plus harmonic vibrations, which for a framework are interpolated between those of up to three orderings. The symmetry copies of a framework's lowest ordering don't count as entropy in it. Polymorphs don't mix: at each temperature the crystal takes the one of lowest free energy. The harmonic estimate flatters floppy frameworks, above all when hot, and knows nothing of melting. Orderings are worked out for only a few frameworks at most, so any other polymorph has no entropy of mixing, and its free energy is an upper bound.

The polymorphs in order of free energy at 300 K, with the space group (at a tolerance of its own, so it can differ from the other tables') and the volume in Å³/atom of the lowest state, and the energy in meV per atom above the products: static, and then the free energy at 100, 300, 600 and 900 K:
F1, P1, 11.46: +10.3; +11.4, +14.0, +18.0, +21.4 (orderings of one framework)
S1335, P1, 12.14: +63.9; +64.1, +66.7, +70.8, +74.8 (vibrations borrowed from the most alike state)
S1344, P1, 12.14: +74.5; +75.1, +78.0, +82.6, +87.2 (vibrations borrowed from the most alike state)
S1343, Pmm2, 11.68: +73.9; +74.9, +78.3, +83.7, +89.1 (vibrations borrowed from the most alike state)
S1341, P1, 11.54: +73.0; +74.6, +78.3, +84.5, +90.6 (vibrations borrowed from the most alike state)
S1345, P1, 11.56: +74.5; +75.5, +78.6, +83.7, +88.7 (vibrations borrowed from the most alike state)
S1346, P1, 11.91: +75.3; +75.9, +78.9, +83.7, +88.4 (vibrations borrowed from the most alike state)

Would Sr6Ti3Ge2RuO18 split into other compounds? At each temperature in K, its lowest polymorph, that polymorph's free energy in meV per atom above the products', so that it splits where this is positive, and the reaction:
0 (static): S1, +9.6; Sr6Ti3Ge2RuO18 → 2 SrGeO3 + 2 SrTiO3 + Sr2TiRuO6
100: F1, +11.4; Sr6Ti3Ge2RuO18 → 2 SrGeO3 + SrTiO3 + Sr3Ti2RuO9
200: F1, +12.6; Sr6Ti3Ge2RuO18 → 2 SrGeO3 + SrTiO3 + Sr3Ti2RuO9
300: F1, +14.0; Sr6Ti3Ge2RuO18 → 2 SrGeO3 + SrTiO3 + Sr3Ti2RuO9
450: F1, +16.0; Sr6Ti3Ge2RuO18 → 2 SrGeO3 + SrTiO3 + Sr3Ti2RuO9
600: F1, +18.0; Sr6Ti3Ge2RuO18 → 2 SrGeO3 + SrTiO3 + Sr3Ti2RuO9
750: F1, +19.8; Sr6Ti3Ge2RuO18 → 2 SrGeO3 + SrTiO3 + Sr3Ti2RuO9
900: F1, +21.4; Sr6Ti3Ge2RuO18 → 2 SrGeO3 + SrTiO3 + Sr3Ti2RuO9

In this potential, at 100, 200, 300, 450, 600, 750 and 900 K Sr6Ti3Ge2RuO18 is unstable, and would split into Sr3Ti2RuO9, SrGeO3 and SrTiO3. The products are the lowest mixture of the competing phases at each temperature, as ordered harmonic solids or ideal gases at 1 bar. There are no liquids, so a temperature at which a gas appears is rough. They form no solid solutions, which flatters a hot crystal. Nothing here says how fast it would split.

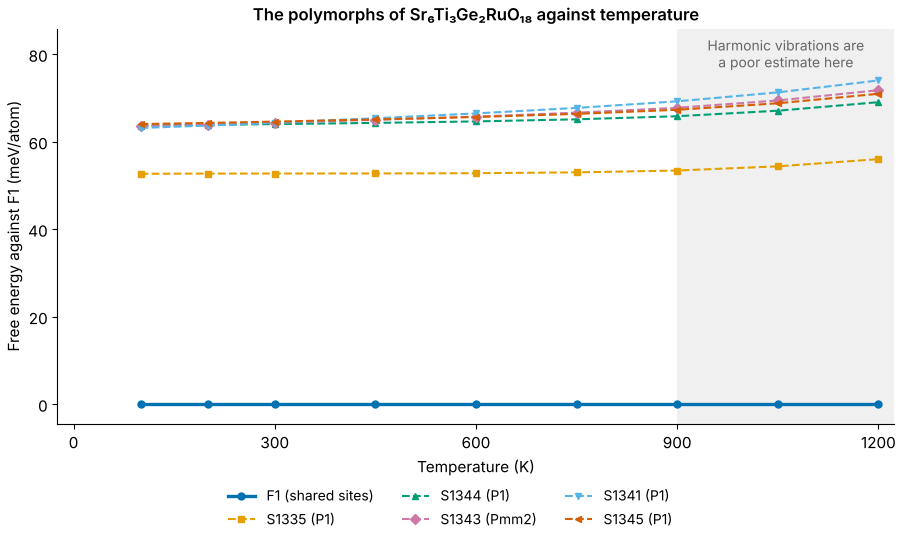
The free energies of the 6 polymorphs that come nearest to the lowest at some temperature up to 900 K, each with harmonic vibrations and any orderings of its own. The lowest is F1 from 100 to 900 K. The next is S1335 at 300 K, 52.7 meV/atom higher, and S1335 at 900 K, 53.4 meV/atom higher. Dashed lines are rough: S1335, S1344, S1343, S1341 and S1345 have a like state's vibrations.

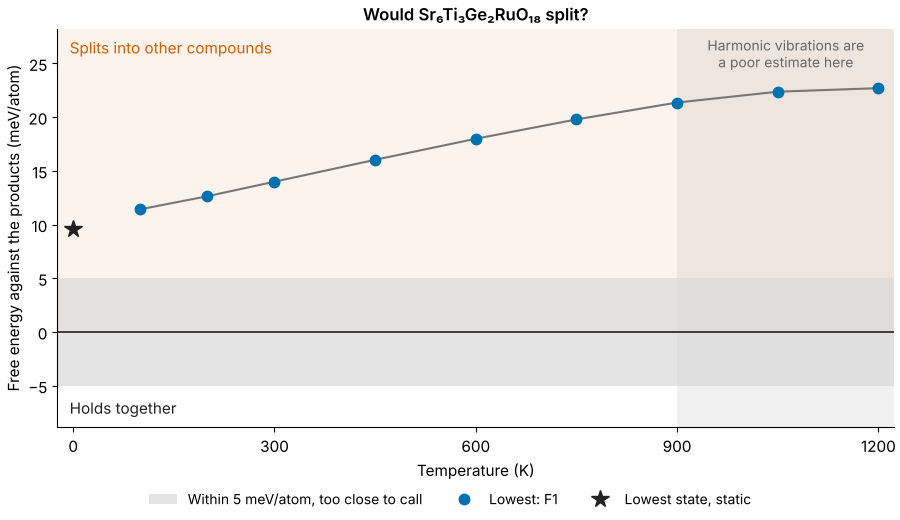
The free energy of the lowest polymorph against the lowest products at each temperature, in the learned potential with harmonic vibrations on both sides. It lies at +14.0 meV/atom at 300 K and +21.4 at 900 K. The products are Sr3Ti2RuO9, SrGeO3 and SrTiO3 at 300 K, and the same at 900 K. They form no solid solutions, and nothing is allowed to melt.
